# The orderings of Tl4Bi3Sb13 on framework F3

Tl4Bi3Sb13 is treated as an alloy, with no charges. This lists ways in which its elements can be arranged on one framework, each relaxed, atoms and cell together. These energies come from a learned interatomic potential, not from DFT, and are for static structures at zero pressure.

Framework F3 was taken from state S2154. In its cell of 40 atoms, Sb, Tl and Bi share sites, which gives 69690410309520 arrangements. With the shared sites taken as alike it has space group P-1, and 4 symmetry operations map the cell on itself. 2060 distinct ones were relaxed. A lattice cluster expansion proposed most of them, by importance sampling, but every energy is the potential's own. In 130 the atoms left the framework as they relaxed.

The mean cell, in Å and degrees: a 11.184, b 10.423, c 11.528, α 87.8, β 107.2, γ 109.0
Every site is shared.
The shared sites:
1 0.439 0.742 0.792
2 0.261 0.360 0.602
3 0.561 0.955 0.397
4 0.313 0.714 0.400
5 0.683 0.981 0.797
6 0.399 0.401 0.007
7 0.104 0.804 0.195
8 0.193 0.990 0.801
9 0.000 0.600 0.604
10 0.799 0.697 0.403
11 0.233 0.837 0.595
12 0.438 0.236 0.802
13 0.948 0.243 0.803
14 0.762 0.859 0.604
15 0.057 0.462 0.399
16 0.817 0.214 0.406
17 0.998 0.099 0.599
18 0.183 0.487 0.801
19 0.898 0.901 0.001
20 0.603 0.298 0.200
21 0.691 0.496 0.802
22 0.500 0.099 0.603
23 0.304 0.200 0.400
24 0.563 0.456 0.404
25 0.736 0.334 0.598
26 0.934 0.736 0.799
27 0.162 0.357 0.202
28 0.907 0.117 0.192
29 0.847 0.347 0.994
30 0.598 0.087 0.001
31 0.667 0.863 0.205
32 0.408 0.614 0.202
33 0.348 0.847 0.999
34 0.095 0.593 0.000
35 0.501 0.602 0.593
36 0.640 0.644 0.998
37 0.057 0.964 0.398
38 0.852 0.556 0.194
39 0.141 0.139 0.001
40 0.360 0.054 0.200

Each line gives the elements on the shared sites in that order, the space group before relaxing if it isn't P1, the number of arrangements that symmetry makes the same as this one, the relaxed volume in Å³/atom, and the energy in meV per atom above the lowest state of Tl4Bi3Sb13 that the search found. These are the 100 lowest of the 2060, in no order.

Sb Sb Sb Sb Sb Sb Bi Bi Sb Bi Sb Sb Sb Sb Sb Sb Sb Sb Sb Sb Bi Sb Sb Sb Sb Sb Tl Tl Tl Tl Tl Tl Tl Tl Sb Sb Sb Bi Sb Bi, ×4, 30.17, +19.1, left the framework
Sb Sb Sb Sb Sb Sb Sb Sb Sb Sb Sb Bi Sb Sb Sb Sb Sb Sb Sb Sb Sb Sb Sb Sb Sb Bi Tl Tl Tl Tl Tl Tl Tl Tl Sb Sb Bi Bi Bi Bi, ×4, 30.16, +17.9
Sb Sb Sb Sb Sb Sb Sb Sb Sb Sb Sb Sb Sb Sb Sb Sb Sb Sb Sb Bi Sb Sb Sb Sb Bi Bi Tl Tl Tl Tl Tl Tl Tl Tl Sb Sb Sb Bi Bi Bi, ×4, 30.13, +19.0
Sb Sb Sb Sb Sb Sb Bi Sb Sb Sb Sb Bi Bi Sb Sb Sb Sb Sb Sb Sb Sb Sb Sb Sb Sb Bi Tl Tl Tl Tl Tl Tl Tl Tl Sb Sb Sb Bi Bi Sb, ×4, 30.11, +19.3
Sb Sb Sb Sb Sb Sb Sb Sb Sb Bi Sb Sb Sb Sb Sb Sb Sb Sb Sb Sb Sb Sb Sb Sb Sb Sb Tl Tl Tl Tl Tl Tl Tl Tl Sb Bi Bi Bi Bi Bi, ×4, 30.13, +17.8
Sb Sb Sb Sb Sb Bi Sb Sb Sb Sb Sb Sb Sb Sb Bi Sb Sb Sb Sb Sb Sb Sb Sb Bi Sb Sb Tl Tl Tl Tl Tl Tl Tl Tl Sb Bi Sb Bi Sb Bi, ×4, 30.09, +19.0
Sb Sb Sb Bi Sb Sb Sb Bi Sb Sb Sb Sb Sb Sb Sb Sb Sb Sb Sb Sb Sb Sb Sb Sb Sb Sb Tl Tl Tl Tl Tl Tl Tl Tl Sb Bi Sb Bi Bi Bi, ×4, 30.12, +18.8
Sb Sb Sb Sb Sb Sb Sb Sb Sb Sb Sb Bi Bi Sb Sb Sb Sb Sb Sb Sb Sb Sb Sb Bi Sb Bi Tl Tl Tl Tl Tl Tl Tl Tl Sb Sb Bi Bi Sb Sb, ×4, 30.21, +18.3
Sb Sb Sb Sb Sb Sb Sb Sb Sb Sb Sb Sb Bi Sb Sb Sb Sb Sb Sb Sb Sb Sb Sb Sb Sb Bi Tl Tl Tl Tl Tl Tl Tl Tl Sb Bi Sb Bi Bi Bi, ×4, 30.12, +18.1
Sb Bi Sb Sb Sb Sb Sb Sb Sb Sb Sb Sb Sb Sb Sb Sb Sb Sb Sb Sb Sb Sb Sb Sb Sb Bi Tl Tl Tl Tl Tl Tl Tl Tl Sb Bi Bi Bi Sb Bi, ×4, 30.18, +18.3
Sb Sb Sb Sb Bi Sb Sb Sb Sb Sb Bi Bi Sb Bi Sb Sb Sb Sb Sb Sb Sb Sb Sb Sb Sb Sb Tl Tl Tl Tl Tl Tl Tl Tl Sb Bi Sb Sb Sb Bi, ×4, 30.15, +19.6
Sb Sb Sb Sb Sb Sb Sb Sb Sb Sb Bi Sb Bi Sb Sb Bi Sb Sb Sb Sb Sb Sb Sb Sb Sb Bi Tl Tl Tl Tl Tl Tl Tl Tl Sb Sb Bi Sb Sb Bi, ×4, 30.13, +19.5
Sb Sb Sb Sb Sb Sb Sb Sb Sb Sb Sb Sb Sb Sb Sb Sb Bi Sb Sb Sb Sb Sb Sb Sb Sb Bi Tl Tl Tl Tl Tl Tl Tl Tl Sb Sb Bi Bi Bi Bi, ×4, 30.16, +18.7
Sb Sb Sb Sb Sb Sb Sb Sb Sb Sb Sb Sb Sb Sb Sb Sb Bi Sb Sb Sb Sb Sb Sb Bi Sb Bi Tl Tl Tl Tl Tl Tl Tl Tl Sb Bi Sb Sb Bi Bi, ×4, 30.17, +18.4
Sb Sb Sb Sb Sb Sb Sb Bi Sb Bi Sb Sb Sb Sb Sb Sb Sb Sb Sb Sb Sb Sb Bi Sb Sb Bi Tl Tl Tl Tl Tl Tl Tl Tl Sb Sb Sb Sb Bi Bi, ×4, 30.17, +19.7, left the framework
Sb Sb Sb Bi Sb Sb Sb Sb Sb Bi Sb Sb Sb Sb Sb Sb Sb Sb Bi Sb Sb Sb Bi Sb Sb Sb Tl Tl Tl Tl Tl Tl Tl Tl Sb Sb Sb Bi Sb Bi, ×4, 30.13, +20.0, left the framework
Sb Sb Sb Sb Sb Sb Bi Sb Sb Sb Sb Sb Sb Bi Sb Sb Sb Bi Sb Sb Sb Sb Sb Sb Sb Bi Tl Tl Tl Tl Tl Tl Tl Tl Sb Sb Sb Bi Sb Bi, ×4, 30.15, +19.9
Sb Sb Sb Sb Bi Sb Sb Bi Sb Sb Sb Sb Sb Sb Sb Sb Sb Sb Sb Bi Sb Sb Sb Sb Sb Bi Tl Tl Tl Tl Tl Tl Tl Tl Sb Sb Sb Bi Sb Bi, ×4, 30.11, +20.1, left the framework
Sb Sb Sb Bi Sb Sb Sb Sb Sb Sb Sb Sb Sb Sb Sb Sb Sb Bi Sb Sb Sb Sb Sb Sb Sb Sb Tl Tl Tl Tl Tl Tl Tl Tl Sb Bi Bi Sb Bi Bi, ×4, 30.10, +19.3
Sb Sb Bi Sb Sb Sb Sb Sb Sb Sb Sb Bi Sb Sb Sb Sb Sb Sb Sb Sb Sb Sb Sb Sb Sb Bi Tl Tl Tl Tl Tl Tl Tl Tl Sb Bi Sb Bi Sb Bi, ×4, 30.13, +18.6
Sb Sb Sb Sb Sb Sb Sb Sb Sb Sb Sb Sb Bi Sb Sb Sb Sb Sb Sb Sb Sb Sb Bi Sb Sb Bi Tl Tl Tl Tl Tl Tl Tl Tl Sb Bi Sb Bi Sb Bi, ×4, 30.12, +19.0
Sb Sb Sb Sb Sb Sb Sb Sb Bi Sb Sb Sb Sb Sb Sb Sb Sb Sb Sb Sb Sb Sb Sb Sb Sb Sb Tl Tl Tl Tl Tl Tl Tl Tl Sb Bi Bi Bi Bi Bi, ×4, 30.16, +17.9
Sb Sb Bi Sb Sb Sb Sb Sb Sb Sb Sb Sb Sb Sb Sb Sb Sb Sb Sb Sb Sb Sb Sb Bi Sb Bi Tl Tl Tl Tl Tl Tl Tl Tl Sb Bi Sb Bi Sb Bi, ×4, 30.11, +18.7
Sb Sb Sb Sb Bi Sb Sb Sb Sb Sb Sb Sb Sb Sb Sb Sb Sb Sb Sb Sb Sb Sb Sb Bi Sb Sb Tl Tl Tl Tl Tl Tl Tl Tl Sb Bi Bi Sb Bi Bi, ×4, 30.12, +18.6
Sb Sb Sb Sb Sb Bi Sb Sb Sb Sb Sb Sb Sb Sb Bi Sb Sb Sb Sb Sb Sb Sb Sb Bi Sb Sb Tl Tl Tl Tl Tl Tl Tl Tl Sb Bi Sb Sb Bi Bi, ×4, 30.11, +18.9
Sb Sb Sb Sb Sb Sb Sb Sb Sb Sb Sb Sb Bi Sb Sb Sb Sb Sb Sb Sb Bi Sb Sb Bi Sb Sb Tl Tl Tl Tl Tl Tl Tl Tl Sb Bi Bi Sb Sb Bi, ×4, 30.14, +18.9
Sb Sb Sb Sb Bi Sb Sb Bi Sb Bi Sb Sb Sb Sb Sb Bi Sb Sb Sb Sb Sb Sb Sb Sb Sb Sb Tl Tl Tl Tl Tl Tl Tl Tl Sb Sb Sb Bi Bi Sb, ×4, 30.11, +19.6, left the framework
Sb Bi Sb Sb Sb Sb Sb Sb Sb Sb Sb Sb Sb Sb Sb Sb Sb Sb Sb Bi Sb Sb Sb Sb Bi Sb Tl Tl Tl Tl Tl Tl Tl Tl Sb Sb Sb Bi Bi Bi, ×4, 30.16, +19.2
Bi Sb Sb Sb Sb Sb Sb Sb Bi Sb Sb Sb Bi Sb Sb Sb Sb Sb Sb Sb Sb Sb Sb Sb Sb Bi Tl Tl Tl Tl Tl Tl Tl Tl Sb Bi Sb Sb Bi Sb, ×4, 30.11, +19.8
Sb Sb Sb Bi Sb Sb Sb Sb Sb Sb Sb Bi Bi Sb Sb Sb Sb Sb Sb Sb Sb Sb Sb Sb Sb Bi Tl Tl Tl Tl Tl Tl Tl Tl Sb Sb Sb Bi Sb Bi, ×4, 30.14, +19.0
Bi Sb Sb Sb Sb Sb Sb Sb Sb Sb Bi Sb Sb Sb Sb Sb Sb Sb Sb Sb Sb Sb Sb Sb Sb Sb Tl Tl Tl Tl Tl Tl Tl Tl Sb Bi Sb Bi Bi Bi, ×4, 30.14, +18.4
Sb Sb Bi Sb Sb Bi Sb Bi Sb Sb Sb Sb Sb Sb Sb Sb Sb Sb Bi Bi Sb Sb Sb Sb Sb Sb Tl Tl Tl Tl Tl Tl Tl Tl Sb Bi Sb Sb Sb Sb, ×4, 30.09, +19.7, left the framework
Sb Sb Bi Sb Sb Sb Sb Sb Sb Sb Sb Sb Sb Sb Sb Bi Sb Sb Sb Sb Sb Sb Sb Sb Sb Sb Tl Tl Tl Tl Tl Tl Tl Tl Bi Bi Sb Bi Bi Sb, ×4, 30.11, +19.7
Sb Sb Sb Sb Sb Sb Sb Bi Sb Sb Sb Sb Bi Sb Sb Sb Sb Sb Sb Sb Sb Sb Sb Sb Sb Bi Tl Tl Tl Tl Tl Tl Tl Tl Sb Bi Sb Bi Sb Bi, ×4, 30.12, +18.8
Sb Sb Bi Sb Sb Sb Sb Sb Sb Sb Sb Sb Sb Sb Sb Sb Sb Sb Sb Bi Sb Sb Sb Sb Sb Sb Tl Tl Tl Tl Tl Tl Tl Tl Sb Sb Bi Bi Bi Bi, ×4, 30.09, +19.3
Sb Sb Sb Bi Sb Sb Sb Bi Sb Sb Sb Sb Sb Sb Sb Sb Sb Bi Sb Sb Bi Sb Sb Sb Sb Sb Tl Tl Tl Tl Tl Tl Tl Tl Sb Sb Sb Sb Bi Bi, ×4, 30.11, +19.5, left the framework
Sb Sb Sb Sb Sb Sb Sb Sb Sb Sb Sb Sb Bi Sb Sb Sb Sb Sb Sb Sb Sb Sb Sb Sb Sb Bi Tl Tl Tl Tl Tl Tl Tl Tl Sb Bi Bi Bi Bi Sb, ×4, 30.13, +18.6
Sb Sb Sb Sb Sb Bi Sb Sb Sb Sb Sb Sb Sb Sb Sb Sb Sb Sb Sb Sb Sb Sb Sb Sb Sb Bi Tl Tl Tl Tl Tl Tl Tl Tl Sb Bi Sb Bi Bi Bi, ×4, 30.10, +18.4
Sb Sb Sb Sb Sb Sb Sb Sb Sb Sb Sb Sb Sb Sb Sb Sb Sb Sb Sb Sb Sb Sb Sb Sb Sb Sb Tl Tl Tl Tl Tl Tl Tl Tl Bi Bi Bi Bi Bi Bi, ×4, 30.16, +18.0
Sb Sb Sb Bi Sb Sb Sb Sb Sb Sb Sb Sb Sb Sb Sb Sb Sb Sb Sb Sb Sb Sb Sb Sb Sb Bi Tl Tl Tl Tl Tl Tl Tl Tl Sb Bi Bi Sb Bi Bi, ×4, 30.14, +18.8
Sb Sb Sb Sb Sb Sb Sb Sb Sb Sb Sb Sb Sb Sb Sb Sb Sb Bi Sb Bi Sb Sb Sb Sb Sb Bi Tl Tl Tl Tl Tl Tl Tl Tl Sb Sb Sb Bi Bi Bi, ×4, 30.10, +19.5
Sb Bi Sb Sb Sb Sb Sb Sb Sb Sb Sb Sb Sb Sb Sb Sb Sb Sb Sb Bi Sb Sb Sb Sb Sb Bi Tl Tl Tl Tl Tl Tl Tl Tl Sb Bi Sb Sb Bi Bi, ×4, 30.14, +19.1
Sb Sb Sb Sb Sb Sb Sb Sb Sb Sb Sb Sb Sb Sb Sb Sb Sb Sb Sb Bi Sb Sb Sb Sb Sb Bi Tl Tl Tl Tl Tl Tl Tl Tl Sb Bi Bi Bi Sb Bi, ×4, 30.11, +18.7
Bi Sb Sb Sb Sb Sb Bi Sb Sb Sb Sb Sb Sb Sb Sb Sb Sb Sb Sb Bi Sb Sb Sb Sb Sb Bi Tl Tl Tl Tl Tl Tl Tl Tl Sb Sb Sb Bi Sb Bi, ×4, 30.12, +19.6
Sb Sb Sb Sb Bi Sb Sb Bi Sb Sb Sb Sb Sb Sb Sb Sb Sb Sb Bi Sb Sb Sb Bi Sb Sb Sb Tl Tl Tl Tl Tl Tl Tl Tl Sb Sb Sb Sb Bi Bi, ×4, 30.11, +19.9, left the framework
Sb Sb Sb Sb Sb Sb Sb Sb Sb Sb Sb Sb Sb Sb Sb Sb Sb Sb Sb Bi Sb Sb Sb Sb Bi Bi Tl Tl Tl Tl Tl Tl Tl Tl Bi Sb Sb Bi Sb Bi, ×4, 30.18, +19.5
Sb Sb Sb Sb Sb Sb Sb Sb Sb Sb Sb Sb Sb Sb Sb Sb Sb Sb Bi Sb Sb Sb Sb Sb Sb Bi Tl Tl Tl Tl Tl Tl Tl Tl Sb Bi Bi Bi Bi Sb, ×4, 30.12, +18.5
Sb Sb Sb Sb Sb Bi Bi Sb Sb Bi Sb Sb Sb Sb Sb Sb Sb Sb Sb Sb Bi Sb Sb Sb Sb Bi Tl Tl Tl Tl Tl Tl Tl Tl Sb Sb Sb Sb Sb Bi, ×4, 30.12, +19.6, left the framework
Sb Sb Sb Bi Bi Sb Sb Sb Sb Bi Sb Sb Bi Sb Sb Sb Sb Sb Sb Sb Sb Sb Bi Sb Sb Sb Tl Tl Tl Tl Tl Tl Tl Tl Sb Sb Bi Sb Sb Sb, ×4, 30.16, +19.9, left the framework
Sb Sb Sb Sb Sb Sb Sb Bi Sb Sb Sb Bi Bi Sb Sb Sb Sb Sb Sb Sb Sb Sb Sb Sb Sb Bi Tl Tl Tl Tl Tl Tl Tl Tl Sb Bi Sb Sb Sb Bi, ×4, 30.14, +19.0
Sb Sb Sb Sb Sb Sb Bi Sb Sb Sb Sb Sb Sb Sb Sb Sb Sb Sb Sb Bi Sb Sb Sb Sb Sb Bi Tl Tl Tl Tl Tl Tl Tl Tl Sb Bi Sb Bi Sb Bi, ×4, 30.11, +19.5
Sb Sb Sb Sb Sb Sb Sb Sb Sb Sb Sb Sb Sb Sb Sb Sb Bi Sb Sb Sb Sb Sb Sb Sb Sb Bi Tl Tl Tl Tl Tl Tl Tl Tl Sb Bi Bi Bi Bi Sb, ×4, 30.15, +18.6
Sb Sb Sb Sb Bi Sb Bi Bi Sb Bi Sb Sb Sb Sb Sb Sb Sb Sb Sb Sb Sb Sb Sb Sb Sb Bi Tl Tl Tl Tl Tl Tl Tl Tl Sb Sb Sb Sb Sb Bi, ×4, 30.13, +19.6, left the framework
Bi Sb Sb Sb Sb Sb Bi Sb Sb Sb Sb Sb Sb Sb Sb Sb Sb Sb Sb Sb Sb Sb Bi Sb Sb Bi Tl Tl Tl Tl Tl Tl Tl Tl Sb Sb Sb Bi Sb Bi, ×4, 30.16, +19.6
Bi Sb Sb Sb Sb Sb Sb Sb Sb Sb Sb Sb Sb Sb Sb Sb Sb Sb Sb Sb Sb Sb Sb Sb Sb Sb Tl Tl Tl Tl Tl Tl Tl Tl Sb Bi Bi Bi Bi Bi, ×4, 30.12, +18.1
Bi Sb Sb Sb Sb Sb Sb Sb Sb Sb Sb Sb Sb Sb Sb Sb Sb Sb Sb Sb Sb Sb Sb Sb Sb Bi Tl Tl Tl Tl Tl Tl Tl Tl Sb Bi Sb Bi Bi Bi, ×4, 30.11, +18.1
Sb Sb Sb Sb Sb Sb Sb Sb Sb Sb Bi Sb Bi Bi Bi Sb Sb Sb Sb Sb Sb Sb Sb Bi Sb Sb Tl Tl Tl Tl Tl Tl Tl Tl Sb Sb Sb Sb Sb Bi, ×4, 30.16, +19.9
Sb Sb Bi Sb Sb Sb Sb Sb Sb Sb Sb Sb Sb Sb Sb Sb Sb Sb Sb Sb Sb Sb Sb Sb Sb Bi Tl Tl Tl Tl Tl Tl Tl Tl Sb Bi Bi Bi Bi Sb, ×4, 30.12, +18.4
Sb Sb Sb Sb Sb Sb Bi Bi Sb Sb Sb Sb Sb Sb Sb Sb Sb Sb Sb Bi Sb Sb Sb Sb Sb Bi Tl Tl Tl Tl Tl Tl Tl Tl Sb Sb Sb Bi Sb Bi, ×4, 30.12, +19.7, left the framework
Bi Sb Sb Sb Sb Sb Bi Sb Sb Sb Sb Sb Sb Sb Sb Sb Bi Sb Sb Sb Sb Sb Sb Sb Sb Sb Tl Tl Tl Tl Tl Tl Tl Tl Sb Bi Sb Bi Sb Bi, ×4, 30.11, +19.8
Sb Sb Sb Sb Sb Sb Sb Sb Sb Sb Sb Sb Sb Sb Sb Sb Sb Bi Sb Sb Bi Sb Sb Sb Sb Sb Tl Tl Tl Tl Tl Tl Tl Tl Sb Bi Sb Bi Bi Bi, ×4, 30.11, +18.7
Sb Sb Sb Sb Sb Sb Sb Sb Sb Sb Sb Sb Sb Sb Bi Sb Sb Sb Sb Sb Sb Sb Sb Sb Sb Bi Tl Tl Tl Tl Tl Tl Tl Tl Sb Bi Bi Bi Sb Bi, ×4, 30.13, +18.3
Sb Sb Sb Sb Sb Sb Sb Bi Sb Sb Sb Sb Sb Sb Sb Sb Sb Sb Bi Bi Bi Sb Bi Bi Sb Sb Tl Tl Tl Tl Tl Tl Tl Tl Sb Sb Sb Sb Sb Sb, ×4, 30.17, +18.3, left the framework
Sb Bi Sb Sb Sb Sb Sb Sb Sb Sb Bi Sb Sb Sb Sb Sb Sb Sb Sb Sb Sb Sb Sb Sb Bi Sb Tl Tl Tl Tl Tl Tl Tl Tl Sb Sb Sb Bi Bi Bi, ×4, 30.23, +18.6
Sb Sb Sb Sb Sb Sb Bi Sb Sb Sb Sb Sb Sb Sb Sb Sb Sb Sb Sb Sb Sb Sb Sb Sb Bi Bi Tl Tl Tl Tl Tl Tl Tl Tl Sb Sb Sb Bi Bi Bi, ×4, 30.14, +18.9
Bi Sb Sb Sb Sb Bi Sb Sb Sb Sb Sb Sb Sb Sb Sb Sb Sb Sb Sb Sb Sb Sb Sb Sb Sb Bi Tl Tl Tl Tl Tl Tl Tl Tl Sb Sb Sb Bi Bi Bi, ×4, 30.09, +19.3
Sb Sb Sb Bi Sb Sb Bi Sb Sb Bi Sb Sb Sb Bi Sb Sb Sb Sb Bi Sb Bi Sb Sb Sb Sb Sb Tl Tl Tl Tl Tl Tl Tl Tl Sb Sb Sb Sb Sb Sb, ×4, 30.16, +19.4, left the framework
Sb Sb Sb Sb Sb Sb Bi Bi Sb Sb Sb Sb Sb Sb Sb Sb Sb Sb Bi Sb Sb Sb Bi Sb Sb Sb Tl Tl Tl Tl Tl Tl Tl Tl Bi Sb Sb Sb Sb Bi, ×4, 30.15, +19.4, left the framework
Sb Sb Sb Sb Sb Bi Bi Sb Sb Sb Sb Sb Sb Sb Sb Sb Sb Sb Sb Bi Sb Sb Sb Sb Sb Bi Tl Tl Tl Tl Tl Tl Tl Tl Sb Sb Sb Bi Sb Bi, ×4, 30.10, +20.1, left the framework
Sb Sb Sb Sb Sb Sb Sb Sb Bi Sb Sb Sb Sb Sb Sb Sb Sb Sb Sb Sb Sb Sb Sb Sb Sb Bi Tl Tl Tl Tl Tl Tl Tl Tl Sb Bi Bi Bi Sb Bi, ×4, 30.14, +18.7
Sb Sb Sb Sb Sb Sb Bi Bi Sb Sb Sb Sb Sb Sb Sb Sb Sb Sb Sb Bi Sb Sb Sb Sb Bi Sb Tl Tl Tl Tl Tl Tl Tl Tl Sb Sb Sb Bi Sb Bi, ×4, 30.15, +20.0, left the framework
Sb Sb Sb Sb Sb Bi Sb Sb Sb Sb Sb Sb Sb Bi Sb Sb Sb Sb Sb Sb Sb Sb Sb Sb Sb Bi Tl Tl Tl Tl Tl Tl Tl Tl Sb Bi Sb Bi Sb Bi, ×4, 30.12, +19.0
Sb Sb Sb Sb Sb Sb Sb Sb Sb Sb Sb Sb Sb Sb Sb Sb Sb Sb Sb Sb Sb Sb Sb Sb Sb Bi Tl Tl Tl Tl Tl Tl Tl Tl Sb Bi Bi Bi Bi Bi, P-1, ×2, 30.13, +17.6
Sb Sb Bi Sb Sb Bi Sb Sb Sb Sb Sb Sb Sb Sb Sb Sb Sb Sb Bi Bi Sb Sb Bi Sb Sb Sb Tl Tl Tl Tl Tl Tl Tl Tl Sb Sb Sb Sb Sb Bi, ×4, 30.10, +19.4, left the framework
Sb Sb Sb Sb Sb Sb Sb Sb Sb Sb Sb Sb Bi Sb Sb Sb Sb Sb Sb Sb Sb Sb Sb Sb Sb Bi Tl Tl Tl Tl Tl Tl Tl Tl Sb Sb Bi Bi Bi Bi, ×4, 30.13, +18.5
Sb Sb Sb Sb Bi Sb Bi Bi Sb Sb Sb Sb Sb Sb Sb Sb Sb Sb Sb Bi Sb Sb Bi Sb Sb Sb Tl Tl Tl Tl Tl Tl Tl Tl Sb Sb Sb Sb Sb Bi, ×4, 30.14, +19.1, left the framework
Sb Sb Sb Bi Sb Sb Sb Sb Sb Bi Sb Sb Sb Sb Sb Sb Sb Sb Sb Sb Bi Sb Bi Sb Sb Bi Tl Tl Tl Tl Tl Tl Tl Tl Sb Bi Sb Sb Sb Sb, ×4, 30.20, +19.3, left the framework
Sb Sb Sb Sb Sb Sb Sb Sb Sb Sb Sb Sb Sb Sb Sb Sb Sb Sb Sb Sb Sb Sb Sb Bi Sb Bi Tl Tl Tl Tl Tl Tl Tl Tl Sb Bi Sb Bi Bi Bi, P-1, ×2, 30.13, +17.6
Sb Bi Sb Sb Sb Bi Sb Sb Sb Sb Sb Sb Sb Sb Sb Sb Sb Sb Sb Sb Sb Sb Sb Sb Sb Bi Tl Tl Tl Tl Tl Tl Tl Tl Sb Bi Sb Sb Bi Bi, ×4, 30.13, +19.1
Sb Bi Sb Sb Sb Sb Sb Sb Sb Sb Sb Sb Sb Sb Sb Sb Sb Sb Sb Sb Sb Sb Sb Sb Sb Bi Tl Tl Tl Tl Tl Tl Tl Tl Sb Bi Bi Bi Bi Sb, ×4, 30.16, +18.3
Sb Sb Sb Bi Sb Sb Sb Sb Sb Sb Sb Sb Sb Sb Sb Sb Sb Sb Sb Sb Sb Sb Sb Sb Sb Sb Tl Tl Tl Tl Tl Tl Tl Tl Sb Bi Bi Bi Bi Bi, ×4, 30.09, +18.3
Sb Sb Sb Sb Sb Sb Sb Sb Sb Sb Sb Sb Sb Bi Sb Sb Sb Sb Sb Sb Sb Sb Sb Sb Sb Bi Tl Tl Tl Tl Tl Tl Tl Tl Sb Bi Sb Bi Bi Bi, ×4, 30.16, +17.6
Sb Sb Sb Sb Sb Sb Sb Sb Sb Sb Sb Sb Sb Sb Sb Sb Sb Sb Sb Sb Sb Sb Sb Sb Bi Bi Tl Tl Tl Tl Tl Tl Tl Tl Sb Bi Bi Bi Bi Sb, ×4, 30.16, +18.4
Sb Sb Sb Sb Sb Sb Bi Sb Sb Sb Sb Bi Bi Sb Sb Sb Sb Sb Sb Sb Sb Sb Sb Sb Sb Bi Tl Tl Tl Tl Tl Tl Tl Tl Sb Sb Sb Bi Sb Bi, ×4, 30.14, +18.8
Sb Sb Sb Sb Sb Sb Bi Sb Sb Sb Sb Sb Sb Sb Sb Sb Sb Sb Bi Bi Sb Sb Sb Sb Sb Bi Tl Tl Tl Tl Tl Tl Tl Tl Sb Sb Sb Bi Sb Bi, ×4, 30.10, +20.0, left the framework
Sb Sb Sb Sb Sb Sb Sb Sb Sb Sb Sb Sb Sb Sb Sb Sb Sb Sb Sb Sb Bi Sb Sb Sb Sb Sb Tl Tl Tl Tl Tl Tl Tl Tl Sb Bi Bi Bi Bi Bi, ×4, 30.13, +18.0
Sb Sb Sb Sb Bi Sb Sb Sb Sb Sb Sb Sb Sb Sb Sb Sb Sb Sb Sb Sb Sb Sb Sb Sb Sb Sb Tl Tl Tl Tl Tl Tl Tl Tl Sb Bi Bi Bi Bi Bi, ×4, 30.10, +18.2
Sb Sb Sb Bi Sb Sb Sb Sb Sb Sb Sb Sb Sb Sb Bi Sb Sb Sb Sb Bi Sb Sb Sb Bi Sb Bi Tl Tl Tl Tl Tl Tl Tl Tl Sb Sb Bi Sb Sb Sb, ×4, 30.15, +19.5
Sb Sb Sb Sb Sb Bi Sb Sb Sb Sb Sb Bi Sb Sb Sb Sb Sb Sb Sb Sb Sb Sb Sb Sb Sb Bi Tl Tl Tl Tl Tl Tl Tl Tl Sb Sb Sb Bi Bi Bi, ×4, 30.12, +18.7
Sb Sb Sb Sb Sb Sb Sb Sb Sb Sb Sb Sb Sb Sb Sb Sb Sb Sb Bi Sb Sb Sb Sb Sb Sb Bi Tl Tl Tl Tl Tl Tl Tl Tl Sb Sb Bi Bi Bi Bi, ×4, 30.12, +18.6
Sb Sb Sb Bi Sb Sb Sb Sb Sb Sb Sb Sb Sb Sb Bi Sb Sb Sb Sb Sb Sb Sb Sb Sb Sb Bi Tl Tl Tl Tl Tl Tl Tl Tl Sb Bi Sb Bi Sb Bi, ×4, 30.10, +19.1
Sb Sb Sb Sb Sb Sb Bi Sb Sb Sb Sb Sb Sb Sb Sb Sb Sb Sb Sb Sb Sb Sb Sb Sb Sb Bi Tl Tl Tl Tl Tl Tl Tl Tl Sb Bi Bi Sb Bi Bi, ×4, 30.11, +18.6
Sb Sb Sb Sb Sb Sb Sb Sb Sb Sb Sb Sb Sb Sb Sb Sb Sb Sb Sb Sb Sb Sb Sb Sb Sb Bi Tl Tl Tl Tl Tl Tl Tl Tl Bi Bi Bi Sb Bi Bi, ×4, 30.18, +18.4
Sb Sb Sb Sb Sb Sb Sb Sb Sb Sb Sb Sb Sb Sb Sb Sb Sb Sb Sb Bi Sb Sb Sb Sb Sb Bi Tl Tl Tl Tl Tl Tl Tl Tl Sb Bi Sb Bi Bi Bi, ×4, 30.10, +18.4
Sb Sb Sb Sb Sb Sb Sb Sb Sb Bi Bi Sb Bi Sb Sb Sb Sb Sb Bi Sb Sb Sb Bi Sb Sb Sb Tl Tl Tl Tl Tl Tl Tl Tl Sb Sb Bi Sb Sb Sb, ×4, 30.18, +20.0, left the framework
Sb Sb Sb Sb Sb Sb Sb Sb Sb Sb Sb Sb Sb Sb Sb Sb Sb Sb Sb Bi Sb Bi Sb Sb Sb Bi Tl Tl Tl Tl Tl Tl Tl Tl Sb Sb Sb Bi Bi Bi, ×4, 30.14, +19.3
Bi Sb Sb Sb Sb Sb Bi Bi Sb Sb Sb Sb Sb Sb Sb Sb Sb Sb Sb Sb Sb Sb Sb Sb Sb Bi Tl Tl Tl Tl Tl Tl Tl Tl Sb Sb Sb Bi Sb Bi, ×4, 30.11, +19.2
Bi Sb Sb Sb Sb Sb Sb Sb Sb Bi Sb Bi Sb Sb Sb Bi Sb Sb Bi Sb Sb Sb Bi Sb Sb Sb Tl Tl Tl Tl Tl Tl Tl Tl Sb Sb Sb Sb Sb Sb, ×4, 30.14, +19.9, left the framework
Sb Sb Bi Sb Sb Sb Sb Sb Sb Bi Sb Sb Sb Sb Sb Sb Sb Sb Sb Sb Sb Sb Sb Sb Sb Bi Tl Tl Tl Tl Tl Tl Tl Tl Sb Bi Sb Bi Sb Bi, ×4, 30.09, +19.2
Sb Sb Sb Sb Sb Sb Sb Sb Sb Sb Sb Sb Sb Sb Sb Sb Sb Bi Sb Sb Sb Sb Sb Sb Sb Bi Tl Tl Tl Tl Tl Tl Tl Tl Sb Bi Sb Bi Bi Bi, ×4, 30.10, +18.2

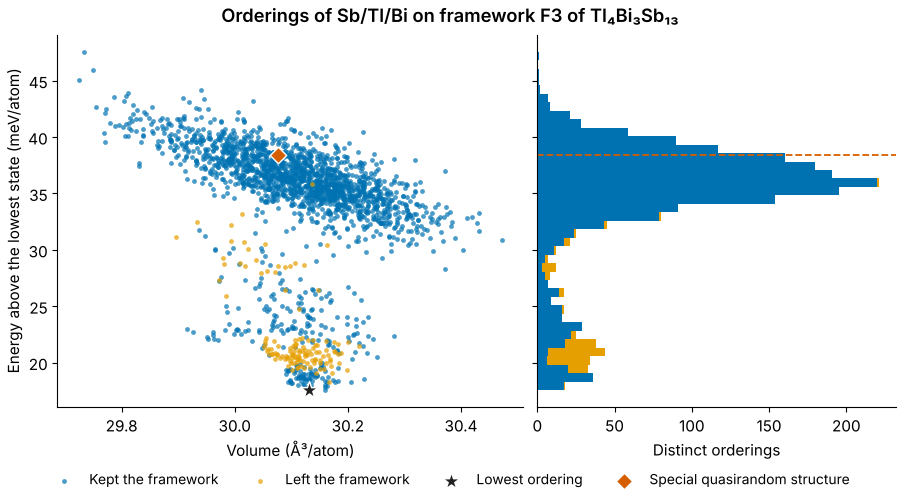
A sample of 2,060 orderings of Sb/Tl/Bi in the 40-atom cell of framework F3, weighted towards low energies, lies from +17.6 to +47.6 meV/atom once relaxed. The special quasirandom structure lies at +38.4. In 130 the atoms left the framework.
